# Growing a film: the amorphous limit and substrates: Mg5V4SeS12, polymorph S721

The nominal charges in Mg5V4SeS12 are Mg +2, V +4, Se -2 and S -2.

Five copies of S1, of 110 atoms each, were melted in the learned potential at 2500 K, which is superheated and no melting point, and held there for 8 ps. Each liquid was relaxed as it stood, and also cooled from 1875 to 500 K at 43 K/ps and then relaxed.

To melt it, the crystal was expanded and heated in steps. The slowest element's mean square displacement in each step, as the median of the five, and then in each held liquid over its second half:
```
1200 K  0.26 Å²
1600 K  0.46 Å²
2000 K  1.41 Å²
2500 K  5.21 Å²
in the liquids: 18.0 15.6 22.3 13.7 17.0 Å²
```

Energies in meV/atom at 0 K. Strongest Bragg peak (S1 has 0.98; above 0.5 not counted as a glass). Share of the nominal anions bonded to another one.
```
melt  quench   E - E(S1)  V/V(S1)  Bragg peak  paired anions
   1  at once     +204.7     1.11        0.19           0.23
   2  at once     +184.2     1.08        0.17           0.18
   3  at once     +211.8     1.09        0.22           0.18
   4  at once     +190.8     1.07        0.19           0.25
   5  at once     +204.3     1.11        0.18           0.15
   1  cooled      +134.2     1.04        0.54           0.18  crystallised, left out
   2  cooled      +128.8     1.02        0.29           0.20
   3  cooled      +129.2     1.03        0.30           0.18
   4  cooled      +144.3     1.05        0.25           0.17
   5  cooled      +138.6     1.04        0.28           0.20
at once: 5 glasses, lowest +184.2, mean +199.2, standard deviation 11.3
cooled: 4 glasses, lowest +128.8, mean +135.2, standard deviation 7.6
```

The samples are small and were cooled in picoseconds, so a real amorphous film would lie lower, and the limit is an upper bound. The standard deviation is between melts, and leaves out the error of the potential. Only lattices were compared, with nothing calculated of the interface or of reactions at it. Matches in large cells often arise by chance.

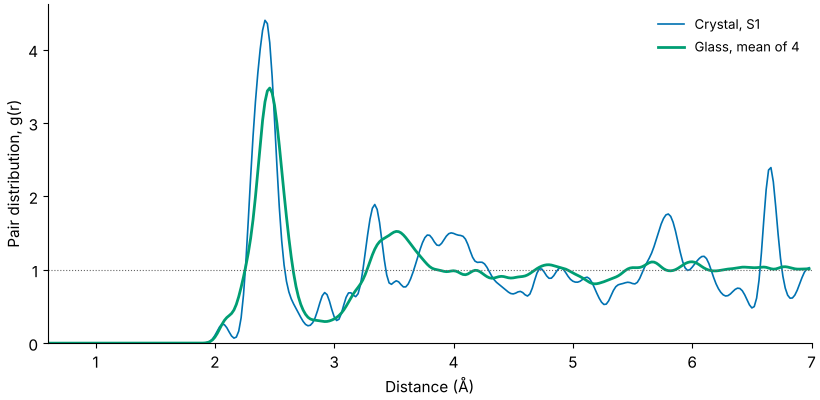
The pair distribution of all atoms in S1 and in the cooled glasses, broadened by 0.05 Å.

Each close polymorph's matches follow. Planes are indexed in the conventional cell on the first line, and a positive strain stretches the film.

```
S721: P1, a b c 6.998 7.336 9.628, angles 71.2 79.7 61.8, from DFT
substrate  face        film plane  cells, film:substrate  area (Å²)  film's strains (%)
Pt         (1 1 1)     (1 0 0)                      1:10       66.8  +0.29 -0.34
substrates that match: 1 of 29
```

```
F1: P1, a b c 6.739 6.776 11.408, angles 73.4 82.4 60.3, from DFT, at this ordering's positions with shared sites taken as one
substrate  face        film plane  cells, film:substrate  area (Å²)  film's strains (%)
GaP        (1 1 1)     (0 0 1)                       1:3       38.4  -1.15 -1.96
Cu         (1 1 1)     (0 0 1)                       1:7       38.4  -1.15 -1.96
Si         (1 1 1)     (0 0 1)                       1:3       38.4  -1.23 -2.04
CaF2       (1 1 1)     (0 0 1)                       1:3       38.1  -1.63 -2.43
GaAs       (1 1 1)     (0 0 1)                       1:3       41.5  +2.67 +1.83
Ge         (1 1 1)     (0 0 1)                       1:3       41.5  +2.76 +1.92
substrates that match: 6 of 29
```

```
S12: P1, a b c 6.778 6.805 21.180, angles 88.0 89.0 60.3, from DFT
substrate  face        film plane  cells, film:substrate  area (Å²)  film's strains (%)
GaP        (1 1 1)     (0 0 1)                       1:3       38.4  -1.70 -2.38
Cu         (1 1 1)     (0 0 1)                       1:7       38.4  -1.70 -2.38
Si         (1 1 1)     (0 0 1)                       1:3       38.4  -1.78 -2.46
CaF2       (1 1 1)     (0 0 1)                       1:3       38.1  -2.17 -2.85
GaAs       (1 1 1)     (0 0 1)                       1:3       41.5  +2.11 +1.40
Ge         (1 1 1)     (0 0 1)                       1:3       41.5  +2.19 +1.48
substrates that match: 6 of 29
```

```
S19: P1, a b c 6.764 6.808 21.179, angles 90.8 91.7 119.8, from DFT
substrate  face        film plane  cells, film:substrate  area (Å²)  film's strains (%)
GaP        (1 1 1)     (0 0 1)                       1:3       38.4  -1.52 -2.38
Cu         (1 1 1)     (0 0 1)                       1:7       38.4  -1.52 -2.38
Si         (1 1 1)     (0 0 1)                       1:3       38.4  -1.61 -2.46
CaF2       (1 1 1)     (0 0 1)                       1:3       38.1  -2.00 -2.85
GaAs       (1 1 1)     (0 0 1)                       1:3       41.5  +2.29 +1.40
Ge         (1 1 1)     (0 0 1)                       1:3       41.5  +2.37 +1.48
substrates that match: 6 of 29
```

```
S7: P1, a b c 6.697 6.744 11.459, angles 79.1 73.2 60.5, from DFT, at this ordering's positions with shared sites taken as one
substrate  face        film plane  cells, film:substrate  area (Å²)  film's strains (%)
GaP        (1 1 1)     (0 0 1)                       1:3       38.4  -0.48 -1.81
Cu         (1 1 1)     (0 0 1)                       1:7       38.4  -0.48 -1.81
Si         (1 1 1)     (0 0 1)                       1:3       38.4  -0.56 -1.90
CaF2       (1 1 1)     (0 0 1)                       1:3       38.1  -0.96 -2.29
substrates that match: 4 of 29
```

```
F3: P1, a b c 6.736 6.755 21.462, angles 92.1 96.8 119.8, from DFT, at this ordering's positions with shared sites taken as one
substrate  face        film plane  cells, film:substrate  area (Å²)  film's strains (%)
GaP        (1 1 1)     (0 0 1)                       1:3       38.4  -1.08 -1.64
Cu         (1 1 1)     (0 0 1)                       1:7       38.4  -1.08 -1.64
Si         (1 1 1)     (0 0 1)                       1:3       38.4  -1.16 -1.72
CaF2       (1 1 1)     (0 0 1)                       1:3       38.1  -1.56 -2.11
GaAs       (1 1 1)     (0 0 1)                       1:3       41.5  +2.75 +2.17
Ge         (1 1 1)     (0 0 1)                       1:3       41.5  +2.83 +2.25
substrates that match: 6 of 29
```

```
S9: P1, a b c 6.701 6.733 21.206, angles 86.7 87.7 60.7, from DFT
substrate  face        film plane  cells, film:substrate  area (Å²)  film's strains (%)
GaP        (1 1 1)     (0 0 1)                       1:3       38.4  -0.44 -1.85
Cu         (1 1 1)     (0 0 1)                       1:7       38.4  -0.44 -1.85
Si         (1 1 1)     (0 0 1)                       1:3       38.4  -0.52 -1.93
CaF2       (1 1 1)     (0 0 1)                       1:3       38.1  -0.92 -2.33
substrates that match: 4 of 29
```

```
S15: P1, a b c 6.694 6.720 21.204, angles 87.6 87.0 60.4, from DFT
substrate  face        film plane  cells, film:substrate  area (Å²)  film's strains (%)
GaP        (1 1 1)     (0 0 1)                       1:3       38.4  -0.41 -1.37
Cu         (1 1 1)     (0 0 1)                       1:7       38.4  -0.41 -1.37
Si         (1 1 1)     (0 0 1)                       1:3       38.4  -0.50 -1.45
CaF2       (1 1 1)     (0 0 1)                       1:3       38.1  -0.89 -1.85
substrates that match: 4 of 29
```

```
S14: P1, a b c 6.691 6.739 21.264, angles 88.2 88.2 60.4, from DFT
substrate  face        film plane  cells, film:substrate  area (Å²)  film's strains (%)
GaP        (1 1 1)     (0 0 1)                       1:3       38.4  -0.42 -1.56
Cu         (1 1 1)     (0 0 1)                       1:7       38.4  -0.42 -1.56
Si         (1 1 1)     (0 0 1)                       1:3       38.4  -0.50 -1.65
CaF2       (1 1 1)     (0 0 1)                       1:3       38.1  -0.90 -2.04
substrates that match: 4 of 29
```

```
S18: P1, a b c 6.768 6.772 21.865, angles 89.4 89.5 60.1, from DFT
substrate  face        film plane  cells, film:substrate  area (Å²)  film's strains (%)
GaP        (1 1 1)     (0 0 1)                       1:3       38.4  -1.53 -1.82
Cu         (1 1 1)     (0 0 1)                       1:7       38.4  -1.53 -1.82
Si         (1 1 1)     (0 0 1)                       1:3       38.4  -1.61 -1.91
CaF2       (1 1 1)     (0 0 1)                       1:3       38.1  -2.00 -2.30
GaAs       (1 1 1)     (0 0 1)                       1:3       41.5  +2.28 +1.98
Ge         (1 1 1)     (0 0 1)                       1:3       41.5  +2.37 +2.06
substrates that match: 6 of 29
```

Those substrates' conventional cells, in Å, as relaxed in r²SCAN+rVV10:
```
Pt       Fm-3m     3.929 3.929 3.929
GaP      F-43m     5.439 5.439 5.439
Cu       Fm-3m     3.561 3.561 3.561
Si       Fd-3m     5.434 5.434 5.434
CaF2     Fm-3m     5.413 5.413 5.413
GaAs     F-43m     5.649 5.649 5.649
Ge       Fd-3m     5.654 5.654 5.654
```
